# Thermoelectric transport: Si3Sn2Se9O, polymorph F2

The bands are VASP's, in r²SCAN, with a Hubbard U where the polymorph has one.

The nominal charges in Si3Sn2Se9O are Si +4, Sn +4, Se -2 and O -2.

## Thermoelectric transport in Si3Sn2Se9O (F2)

The values are those of state F2-1, which stands for the polymorph. The bands, and any rates of scattering, are those of the calculation of the carriers.

### From the bands alone

The Seebeck coefficient S is the mean entropy that a carrier takes with it, over its charge. It depends on how the time between collisions changes with energy, and not on its size, so with few carriers, all of one kind, the bands nearly settle it. Rigid bands are filled to each doping. Two simple models show how much it hangs on the scattering: one time for all carriers, and a rate in proportion to the density of states, as sound waves give. σ/τ is the conductivity for each second of that one time. A mean S is tr(σS)/tr σ, in which each direction counts by its conductivity, so off-diagonal terms can put it outside the three entries shown. The second model's rate can turn the sign of S, which is that model's doing and no prediction. Where heat excites about as many carriers as the doping gives, electrons and holes cancel in S, which then hangs on the gap and on the ratio of their times.

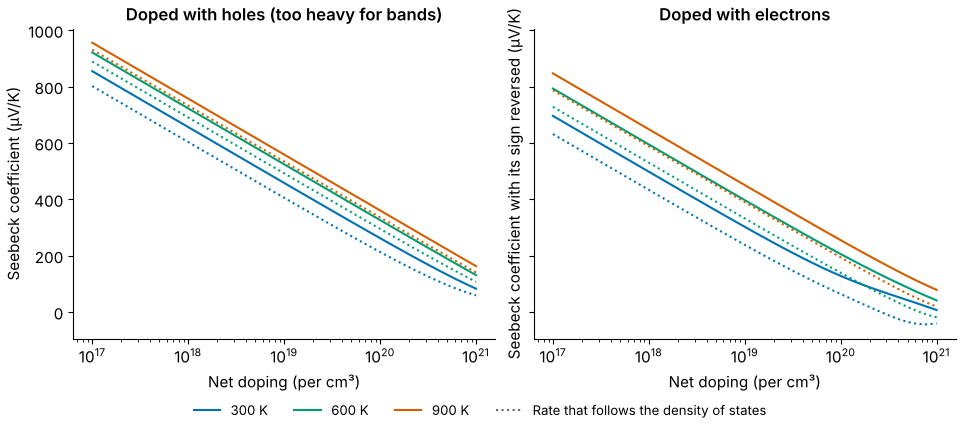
The Seebeck coefficient of Si3Sn2Se9O (F2) from its bands alone, for grains side by side. Solid lines give every carrier the same time between collisions, and dotted ones a rate of scattering in proportion to the density of states. Where the carriers are too heavy for bands, the values are only formal.

With holes, which are too heavy for band transport, so that these are formal values, BoltzTraP2's sums give the following, with S in μV/K:

| T (K) | Net doping per cm³ | Fermi level into the band (eV) | S xx | S yy | S zz | Mean S | Mean S in the second model | σ/τ (S/(m s)) |
| --- | --- | --- | --- | --- | --- | --- | --- | --- |
| 300 | 10¹⁷ | −0.203 | +848 | +861 | +868 | +855 | +802 | 5.30×10¹⁴ |
| 300 | 3×10¹⁷ | −0.175 | +753 | +766 | +773 | +760 | +707 | 1.59×10¹⁵ |
| 300 | 10¹⁸ | −0.143 | +649 | +662 | +669 | +656 | +603 | 5.30×10¹⁵ |
| 300 | 3×10¹⁸ | −0.115 | +555 | +568 | +574 | +562 | +509 | 1.59×10¹⁶ |
| 300 | 10¹⁹ | −0.084 | +451 | +464 | +471 | +458 | +406 | 5.27×10¹⁶ |
| 300 | 3×10¹⁹ | −0.055 | +358 | +370 | +376 | +364 | +312 | 1.56×10¹⁷ |
| 300 | 10²⁰ | −0.022 | +257 | +267 | +271 | +262 | +213 | 5.03×10¹⁷ |
| 300 | 3×10²⁰ | +0.012 | +170 | +174 | +173 | +172 | +130 | 1.36×10¹⁸ |
| 300 | 10²¹ | +0.061 | +89 | +80 | +65 | +83 | +59 | 3.39×10¹⁸ |
| 600 | 10¹⁷ | −0.465 | +921 | +918 | +930 | +921 | +889 | 3.15×10¹⁴ |
| 600 | 3×10¹⁷ | −0.408 | +827 | +823 | +835 | +826 | +794 | 9.45×10¹⁴ |
| 600 | 10¹⁸ | −0.346 | +723 | +719 | +732 | +723 | +691 | 3.15×10¹⁵ |
| 600 | 3×10¹⁸ | −0.289 | +628 | +624 | +637 | +628 | +596 | 9.45×10¹⁵ |
| 600 | 10¹⁹ | −0.226 | +525 | +521 | +533 | +524 | +492 | 3.14×10¹⁶ |
| 600 | 3×10¹⁹ | −0.169 | +430 | +426 | +439 | +430 | +398 | 9.38×10¹⁶ |
| 600 | 10²⁰ | −0.105 | +327 | +322 | +335 | +326 | +295 | 3.07×10¹⁷ |
| 600 | 3×10²⁰ | −0.044 | +234 | +228 | +242 | +232 | +203 | 8.72×10¹⁷ |
| 600 | 10²¹ | +0.033 | +133 | +123 | +146 | +131 | +107 | 2.44×10¹⁸ |
| 900 | 10¹⁷ | −0.744 | +955 | +948 | +980 | +956 | +931 | 2.20×10¹⁴ |
| 900 | 3×10¹⁷ | −0.659 | +860 | +853 | +886 | +861 | +836 | 6.59×10¹⁴ |
| 900 | 10¹⁸ | −0.565 | +757 | +749 | +782 | +757 | +732 | 2.20×10¹⁵ |
| 900 | 3×10¹⁸ | −0.480 | +662 | +655 | +687 | +663 | +638 | 6.59×10¹⁵ |
| 900 | 10¹⁹ | −0.386 | +558 | +551 | +583 | +559 | +534 | 2.19×10¹⁶ |
| 900 | 3×10¹⁹ | −0.301 | +463 | +456 | +489 | +464 | +439 | 6.55×10¹⁶ |
| 900 | 10²⁰ | −0.206 | +360 | +352 | +386 | +361 | +336 | 2.16×10¹⁷ |
| 900 | 3×10²⁰ | −0.117 | +265 | +257 | +293 | +266 | +242 | 6.23×10¹⁷ |
| 900 | 10²¹ | −0.011 | +161 | +152 | +195 | +163 | +140 | 1.83×10¹⁸ |

With four different tenths of the k-points left out of the fit, the mean S at 300 K and 10¹⁹ holes per cm³ is +460.3, +458.6, +456.6 and +458.1.

With electrons, BoltzTraP2's sums give the following, with S in μV/K:

| T (K) | Net doping per cm³ | Fermi level into the band (eV) | S xx | S yy | S zz | Mean S | Mean S in the second model | σ/τ (S/(m s)) |
| --- | --- | --- | --- | --- | --- | --- | --- | --- |
| 300 | 10¹⁷ | −0.149 | −712 | −693 | −660 | −696 | −632 | 2.05×10¹⁵ |
| 300 | 3×10¹⁷ | −0.121 | −618 | −598 | −565 | −601 | −537 | 6.16×10¹⁵ |
| 300 | 10¹⁸ | −0.090 | −514 | −494 | −462 | −498 | −433 | 2.05×10¹⁶ |
| 300 | 3×10¹⁸ | −0.061 | −420 | −400 | −368 | −404 | −340 | 6.11×10¹⁶ |
| 300 | 10¹⁹ | −0.028 | −317 | −299 | −267 | −302 | −238 | 2.00×10¹⁷ |
| 300 | 3×10¹⁹ | +0.005 | −226 | −210 | −183 | −214 | −151 | 5.72×10¹⁷ |
| 300 | 10²⁰ | +0.050 | −132 | −123 | −125 | −128 | −64 | 1.63×10¹⁸ |
| 300 | 3×10²⁰ | +0.103 | −51 | −63 | −135 | −67 | +9 | 3.43×10¹⁸ |
| 300 | 10²¹ | +0.177 | +41 | +6 | −71 | −7 | +40 | 5.06×10¹⁸ |
| 600 | 10¹⁷ | −0.373 | −788 | −786 | −821 | −793 | −728 | 1.10×10¹⁵ |
| 600 | 3×10¹⁷ | −0.316 | −693 | −692 | −726 | −698 | −634 | 3.29×10¹⁵ |
| 600 | 10¹⁸ | −0.254 | −589 | −588 | −623 | −595 | −530 | 1.10×10¹⁶ |
| 600 | 3×10¹⁸ | −0.197 | −495 | −493 | −528 | −500 | −435 | 3.28×10¹⁶ |
| 600 | 10¹⁹ | −0.134 | −391 | −390 | −426 | −397 | −332 | 1.08×10¹⁷ |
| 600 | 3×10¹⁹ | −0.075 | −297 | −297 | −336 | −304 | −239 | 3.15×10¹⁷ |
| 600 | 10²⁰ | −0.007 | −195 | −198 | −247 | −206 | −139 | 9.52×10¹⁷ |
| 600 | 3×10²⁰ | +0.063 | −105 | −113 | −177 | −122 | −54 | 2.25×10¹⁸ |
| 600 | 10²¹ | +0.162 | −20 | −25 | −85 | −41 | +19 | 4.11×10¹⁸ |
| 900 | 10¹⁷ | −0.625 | −838 | −837 | −883 | −847 | −787 | 6.69×10¹⁴ |
| 900 | 3×10¹⁷ | −0.540 | −743 | −742 | −788 | −752 | −692 | 2.01×10¹⁵ |
| 900 | 10¹⁸ | −0.447 | −639 | −638 | −685 | −649 | −588 | 6.69×10¹⁵ |
| 900 | 3×10¹⁸ | −0.361 | −545 | −544 | −590 | −554 | −494 | 2.00×10¹⁶ |
| 900 | 10¹⁹ | −0.268 | −441 | −440 | −487 | −450 | −390 | 6.63×10¹⁶ |
| 900 | 3×10¹⁹ | −0.181 | −347 | −346 | −393 | −356 | −296 | 1.96×10¹⁷ |
| 900 | 10²⁰ | −0.084 | −245 | −244 | −293 | −255 | −194 | 6.14×10¹⁷ |
| 900 | 3×10²⁰ | +0.011 | −154 | −154 | −205 | −166 | −104 | 1.58×10¹⁸ |
| 900 | 10²¹ | +0.138 | −72 | −61 | −105 | −79 | −19 | 3.42×10¹⁸ |

With four different tenths of the k-points left out of the fit, the mean S at 300 K and 10¹⁹ electrons per cm³ is −298.5, −302.1, −302.2 and −298.7.

### With calculated scattering

The power factor S²σ needs the time between collisions, which the calculation of the mobility gave state by state. The figure of merit is zT = S²σT/(κₑ + κₗ), where κₑ is the heat that the carriers conduct and κₗ the lattice's. The means are for grains side by side, which is the most that a polycrystal can conduct. In their Seebeck coefficient each direction counts by its conductivity, whereas AMSET's printout, shown with the mobility, has the plain mean. By convention here, the highest power factor is sought only where the Seebeck coefficient is at least 100 μV/K in size, and the highest zT at any doping. L = κₑ/σT is the Lorenz number, which tends to π²k²/3e² in a metal. The lattice's conductivity is the polymorph's mean from its phonons in the learned potential, with that calculation's limits, which grow when it is hot: 1.1 W/(m K) at 300 K, 0.68 W/(m K) at 600 K and 0.55 W/(m K) at 900 K.

With electrons at 300 K, the tensors that AMSET returned give:

| Electrons per cm³ | σ (S/cm) | S (μV/K) | S²σ (μW/(cm K²)) | κₑ (W/(m K)) | L (10⁻⁸ V²/K²) | zT |
| --- | --- | --- | --- | --- | --- | --- |
| 3×10¹⁷ | 0.458 | −575 | 0.151 | 1.79×10⁻⁴ | 1.30 | 0.0041 |
| 10¹⁸ | 1.43 | −475 | 0.323 | 5.59×10⁻⁴ | 1.30 | 0.0088 |
| 3×10¹⁸ | 3.97 | −384 | 0.585 | 0.00156 | 1.31 | 0.016 |
| 10¹⁹ | 11.9 | −285 | 0.967 | 0.00476 | 1.33 | 0.026 |
| 3×10¹⁹ | 31.3 | −198 | 1.23 | 0.0129 | 1.38 | 0.033 |
| 10²⁰ | 79.9 | −113 | 1.03 | 0.0337 | 1.41 | 0.027 |
| 3×10²⁰ | 146 | −46 | 0.303 | 0.0616 | 1.41 | 0.0079 |
| 10²¹ | 150 | +9 | 0.0135 | 0.0759 | 1.69 | 3.4×10⁻⁴ |

The power factor peaks, between those rows, at 1.24 μW/(cm K²), with 4.2×10¹⁹ electrons per cm³ and S = −174 μV/K. The coarser mesh gives 1.25. The figure of merit peaks, between those rows, at 0.0335, with 3.9×10¹⁹ electrons per cm³ and S = −179 μV/K. The coarser mesh gives 0.0337. The best row has zT = 1.23×10⁻⁴ W/(m K²) × 300 K / (0.0129 + 1.09) W/(m K) = 0.033.

With electrons at 600 K, the tensors that AMSET returned give:

| Electrons per cm³ | σ (S/cm) | S (μV/K) | S²σ (μW/(cm K²)) | κₑ (W/(m K)) | L (10⁻⁸ V²/K²) | zT |
| --- | --- | --- | --- | --- | --- | --- |
| 3×10¹⁷ | 0.101 | −679 | 0.0468 | 5.66×10⁻⁵ | 0.93 | 0.0041 |
| 10¹⁸ | 0.326 | −576 | 0.108 | 1.80×10⁻⁴ | 0.92 | 0.0096 |
| 3×10¹⁸ | 0.933 | −482 | 0.217 | 5.08×10⁻⁴ | 0.91 | 0.019 |
| 10¹⁹ | 2.88 | −380 | 0.416 | 0.00156 | 0.90 | 0.037 |
| 3×10¹⁹ | 7.90 | −287 | 0.651 | 0.00430 | 0.91 | 0.057 |
| 10²⁰ | 22.5 | −188 | 0.790 | 0.0127 | 0.94 | 0.068 |
| 3×10²⁰ | 48.8 | −104 | 0.527 | 0.0307 | 1.05 | 0.044 |
| 10²¹ | 73.1 | −29 | 0.0606 | 0.0731 | 1.67 | 0.0048 |

The power factor peaks, between those rows, at 0.794 μW/(cm K²), with 8.8×10¹⁹ electrons per cm³ and S = −198 μV/K. The coarser mesh gives 0.806. The figure of merit peaks, between those rows, at 0.0689, with 8.2×10¹⁹ electrons per cm³ and S = −203 μV/K. The coarser mesh gives 0.0700. The best row has zT = 7.90×10⁻⁵ W/(m K²) × 600 K / (0.0127 + 0.679) W/(m K) = 0.068.

With electrons at 900 K, the tensors that AMSET returned give:

| Electrons per cm³ | σ (S/cm) | S (μV/K) | S²σ (μW/(cm K²)) | κₑ (W/(m K)) | L (10⁻⁸ V²/K²) | zT |
| --- | --- | --- | --- | --- | --- | --- |
| 3×10¹⁷ | 0.0379 | −738 | 0.0206 | 3.06×10⁻⁵ | 0.90 | 0.0034 |
| 10¹⁸ | 0.123 | −634 | 0.0493 | 9.83×10⁻⁵ | 0.89 | 0.0081 |
| 3×10¹⁸ | 0.354 | −539 | 0.103 | 2.81×10⁻⁴ | 0.88 | 0.017 |
| 10¹⁹ | 1.11 | −436 | 0.211 | 8.78×10⁻⁴ | 0.88 | 0.035 |
| 3×10¹⁹ | 3.08 | −342 | 0.360 | 0.00247 | 0.89 | 0.059 |
| 10²⁰ | 9.17 | −240 | 0.528 | 0.00775 | 0.94 | 0.086 |
| 3×10²⁰ | 22.4 | −151 | 0.514 | 0.0218 | 1.08 | 0.081 |
| 10²¹ | 43.3 | −70 | 0.213 | 0.0638 | 1.64 | 0.031 |

The power factor peaks, between those rows, at 0.558 μW/(cm K²), with 1.7×10²⁰ electrons per cm³ and S = −195 μV/K. The coarser mesh gives 0.574. The figure of merit peaks, between those rows, at 0.0894, with 1.6×10²⁰ electrons per cm³ and S = −200 μV/K. The coarser mesh gives 0.0920. The best row has zT = 5.28×10⁻⁵ W/(m K²) × 900 K / (0.00775 + 0.548) W/(m K) = 0.086.

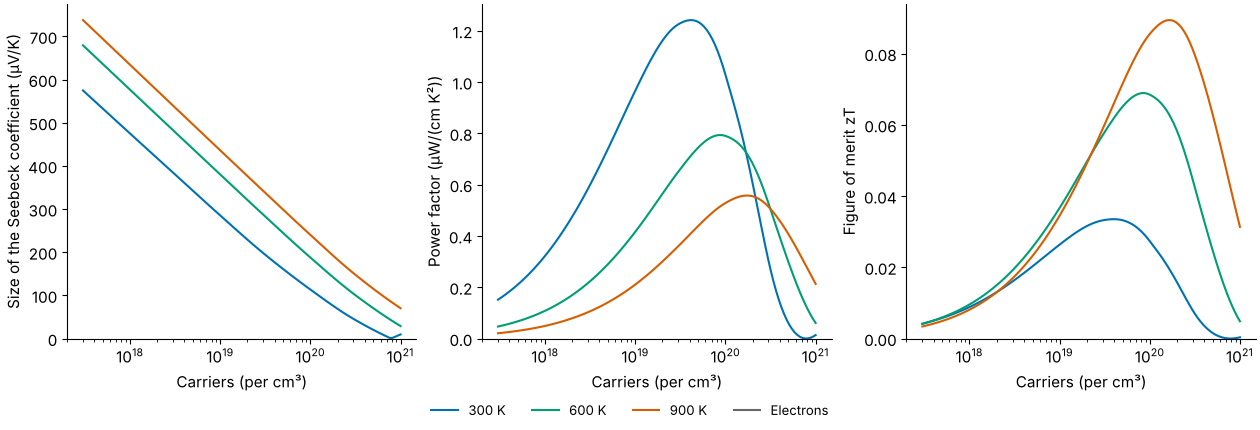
The Seebeck coefficient, power factor and figure of merit of Si3Sn2Se9O (F2) against doping, for grains side by side, with calculated scattering rates. Each curve ends at 10²¹ per cm³, or sooner where the Fermi level lies too deep in the band for these sums. The free path is too short for the Boltzmann equation for electrons at 900 K.

### Limits

The error bar on a Seebeck coefficient from the bands alone is its largest change when a tenth of the k-points is left out of the fit. An error bar on a value with calculated scattering is its change on a coarser mesh. That covers the sampling alone, and not the functional or the model. At 900 K the electrons' free path is no more than an atomic spacing, so the Boltzmann equation fails there, with all that rests on it. Two of the holes' bands meet within 0.1 eV of the edge. The series rounds such a crossing, which can move the mass by more than its error bar. Spin–orbit coupling is left out of F2-1, though heavy elements make up much of a band edge in the run that relaxed the cell, so that side's mass is uncertain. No power factor is given for holes. The holes' conductivity mass is over 3 electron masses, so they would go only about an atomic spacing between collisions, and band transport doesn't describe them. The holes are so heavy that they may hop, and the Seebeck coefficient of a band then doesn't apply. The error bar on zT also has that of the lattice's conductivity, 59% at 300 K and taken as the same share when hot, added in quadrature. A power factor is only as good as the mobility, whose limits it shares, and so is zT. The bands are taken as rigid, and as they are at 0 K. Whether the crystal can be doped so far, or survives these temperatures, isn't decided here.
